# The statistical mechanics of Cs8Na8LiGaCuAgCl20 (part 1 of 2)

The nominal charges in Cs8Na8LiGaCuAgCl20 are Cs +1, Na +1, Li +1, Ga +1, Cu +1, Ag +1 and Cl -1. This works out the orderings within each of its polymorphs, which polymorph is lowest at each temperature, and whether it would split into other compounds. These energies come from a learned interatomic potential, not from DFT, and are for static structures at zero pressure. Heights are in meV per atom above the lowest state that the search found. A structure is given by its space group, its conventional cell in Å and degrees, and one atom of each site, with its Wyckoff position and fractional coordinates. Wave vectors and meshes refer to the primitive cell that was calculated, which isn't always the one printed. An atom's neighbours are those within 1.2 times the distance of its nearest, with each distance scaled by the two atoms' covalent radii, and any within the sum of those radii.

## Exchanges

The energy in eV to exchange two atoms and relax, from the cheapest to the dearest exchange tried:
In S1, in a cell of 40 atoms: Li with Na, 0.14 to 0.51; Li with Cu, 0.10; Li with Ga, 1.19; Li with Ag, 0.53; Li with Cs, 1.00 to 1.62; Na with Cu, 0.19 to 0.65; Na with Ga, 0.48 to 1.10; Na with Ag, 0.58 to 0.83; Na with Cs, 0.28 to 1.03; Cu with Ga, 0.79; Cu with Ag, 0.02; Cu with Cs, 0.86 to 1.50; Ga with Ag, 0.17; Ga with Cs, 0.76 to 1.58; Ag with Cs, 0.81 to 1.75.
In S4, in a cell of 40 atoms: Li with Na, 0.03 to 0.42; Li with Cu, 0.55; Li with Ga, 0.65; Li with Ag, 0.07; Li with Cs, 1.09 to 1.71; Na with Cu, 0.61 to 1.26; Na with Ga, 0.59 to 1.15; Na with Ag, 0.00 to 0.28; Na with Cs, 0.48 to 0.87; Cu with Ga, 0.13; Cu with Ag, 0.11; Cu with Cs, 0.37 to 2.10; Ga with Ag, 0.68; Ga with Cs, 0.77 to 1.51; Ag with Cs, 0.74 to 1.27.
In S27, in a cell of 40 atoms: Li with Na, 0.09 to 0.43; Li with Cu, 0.02; Li with Ga, 0.58; Li with Ag, 0.05; Li with Cs, 0.63 to 1.48; Na with Cu, 0.10 to 0.52; Na with Ga, 0.04 to 0.17; Na with Ag, 0.02 to 0.27; Na with Cs, 0.70 to 1.02; Cu with Ga, 0.53; Cu with Ag, 0.07; Cu with Cs, 0.94 to 1.40; Ga with Ag, 0.37; Ga with Cs, 0.39 to 0.55; Ag with Cs, 0.76 to 1.27.
In S3668, in a cell of 40 atoms: Li with Na, -0.26 to 0.07; Li with Cu, -0.02; Li with Ga, -0.09; Li with Ag, -0.12; Li with Cs, -0.15 to 0.54; Na with Cu, -0.18 to 0.31; Na with Ga, -0.09 to 0.40; Na with Ag, -0.03 to 0.12; Na with Cs, -0.17 to 0.62; Cu with Ga, 0.31; Cu with Ag, 0.13; Cu with Cs, 0.03 to 0.90; Ga with Ag, 0.40; Ga with Cs, -0.06 to 0.80; Ag with Cs, -0.01 to 1.10.

## Framework F1

Framework F1 was taken from state S1. In its cell of 40 atoms, Li, Cu, Ga and Ag share sites, which gives 24 arrangements. With the shared sites taken as alike it has space group P1, and 1 symmetry operations map the cell on itself. Symmetry leaves 24 distinct ones, and all were relaxed.

At 300 K, kT = 0.02585 eV. For F1, the 10 largest terms g exp(−ΔE/kT), with ΔE in eV for the cell of 40 atoms above its lowest ordering, and g the number of arrangements that an ordering stands for:
1 × exp(−0.0000/0.02585) = 1
1 × exp(−0.0192/0.02585) = 0.4751
1 × exp(−0.0251/0.02585) = 0.3784
1 × exp(−0.0833/0.02585) = 0.03984
1 × exp(−0.0834/0.02585) = 0.03971
1 × exp(−0.1120/0.02585) = 0.01312
1 × exp(−0.1678/0.02585) = 0.001515
1 × exp(−0.2482/0.02585) = 6.757e-05
1 × exp(−0.5317/0.02585) = 1.168e-09
1 × exp(−0.5324/0.02585) = 1.14e-09
The other 14 orderings add 1.828e-10.
Z = 1.948, so F = −kT ln Z = -0.0172 eV for the cell, or -0.43 meV/atom. The mean ΔE is 0.0139 eV, so S = ln Z + ⟨ΔE⟩/kT = 0.667 + 0.537 = 1.203 k for the cell, against ln 24 = 3.178 k for a random arrangement.

At 900 K, kT = 0.07756 eV. For F1, the 10 largest terms g exp(−ΔE/kT), with ΔE in eV for the cell of 40 atoms above its lowest ordering, and g the number of arrangements that an ordering stands for:
1 × exp(−0.0000/0.07756) = 1
1 × exp(−0.0192/0.07756) = 0.7803
1 × exp(−0.0251/0.07756) = 0.7233
1 × exp(−0.0833/0.07756) = 0.3415
1 × exp(−0.0834/0.07756) = 0.3412
1 × exp(−0.1120/0.07756) = 0.2358
1 × exp(−0.1678/0.07756) = 0.1149
1 × exp(−0.2482/0.07756) = 0.04073
1 × exp(−0.5317/0.07756) = 0.001053
1 × exp(−0.5324/0.07756) = 0.001045
The other 14 orderings add 0.001176.
Z = 3.581, so F = −kT ln Z = -0.0989 eV for the cell, or -2.47 meV/atom. The mean ΔE is 0.0413 eV, so S = ln Z + ⟨ΔE⟩/kT = 1.276 + 0.532 = 1.808 k for the cell, against ln 24 = 3.178 k for a random arrangement.

For F1 against temperature: the mean energy and the free energy of the arrangements (meV/atom above the lowest state, without vibrations), their entropy and heat capacity (k per atom), the lowest ordering's share, and the Warren–Cowley parameters of nearest shared sites (Li-Cu, Li-Ga, Li-Ag, Cu-Ga, Cu-Ag, Ga-Ag), which are negative where unlike neighbours are commoner than by chance. Where the atoms' sizes differ much, that shell can miss the longer bonds, and since the parameters are normalised by the overall composition they can then pass their usual bounds. An ordering's symmetry copies count as arrangements here. A random arrangement's entropy is 0.079 k per atom.
100 K: E +0.1, F 0.0, S 0.012, C 0.019, lowest 86%, α 1.00 1.00 1.00 -0.12 1.00 -5.88
200 K: E +0.2, F -0.2, S 0.024, C 0.015, lowest 63%, α 1.00 1.00 1.00 -1.89 1.00 -4.11
300 K: E +0.3, F -0.4, S 0.030, C 0.015, lowest 51%, α 1.00 1.00 1.00 -2.73 1.00 -3.27
450 K: E +0.5, F -0.9, S 0.036, C 0.015, lowest 41%, α 1.00 1.00 1.00 -3.29 1.00 -2.71
600 K: E +0.7, F -1.4, S 0.040, C 0.013, lowest 35%, α 1.00 1.00 1.00 -3.52 1.00 -2.48
750 K: E +0.9, F -1.9, S 0.043, C 0.012, lowest 31%, α 1.00 1.00 1.00 -3.62 1.00 -2.38
900 K: E +1.0, F -2.5, S 0.045, C 0.011, lowest 28%, α 1.00 0.99 1.00 -3.65 1.00 -2.34
1050 K: E +1.2, F -3.1, S 0.047, C 0.010, lowest 26%, α 1.00 0.99 1.00 -3.65 1.00 -2.33
1200 K: E +1.3, F -3.7, S 0.048, C 0.011, lowest 24%, α 0.99 0.97 1.00 -3.62 1.00 -2.34
1500 K: E +1.6, F -5.0, S 0.051, C 0.012, lowest 22%, α 0.97 0.93 1.00 -3.53 0.99 -2.35
1800 K: E +2.0, F -6.3, S 0.053, C 0.015, lowest 20%, α 0.94 0.86 0.99 -3.41 0.96 -2.34

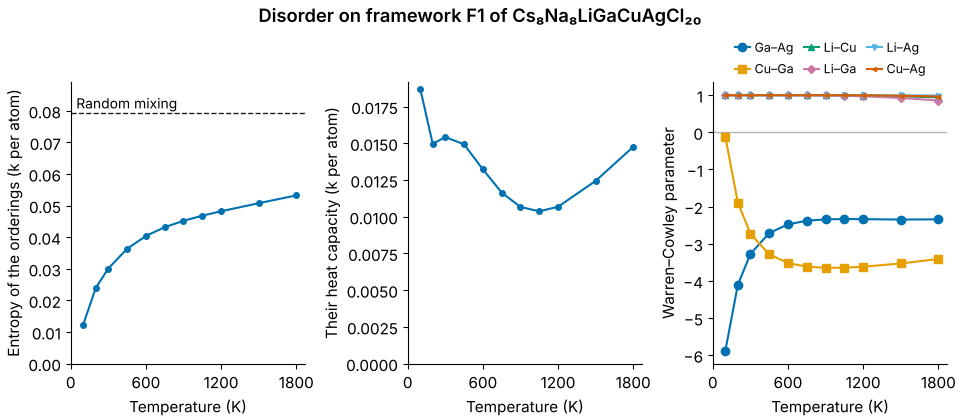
The orderings of framework F1 in equilibrium, without vibrations. Their entropy is 0.030 k per atom at 300 K and 0.045 at 900 K, against 0.079 for random mixing. A negative Warren–Cowley parameter means that unlike neighbours are commoner than by chance.

The lowest ordering of F1:
P1; a 9.220, b 10.177, c 13.199, α 101.0, β 105.9, γ 91.2
Cs 0.202 0.700 0.352
Cs 0.774 0.319 0.597
Cs 0.783 0.108 0.871
Cs 0.282 0.968 0.100
Cs 0.272 0.246 0.870
Cs 0.703 0.815 0.086
Cs 0.727 0.518 0.316
Cs 0.242 0.489 0.627
Na 0.622 0.727 0.622
Na 0.382 0.061 0.595
Na 0.998 0.100 0.370
Na 0.610 0.950 0.383
Na 0.395 0.275 0.347
Na 0.988 0.898 0.601
Na 0.293 0.565 0.063
Na 0.986 0.674 0.839
Li 0.311 0.848 0.815
Ga 0.010 0.325 0.163
Cu 0.614 0.492 0.861
Ag 0.889 0.471 0.042
Cl 0.489 0.006 0.935
Cl 0.964 0.092 0.145
Cl 0.885 0.852 0.371
Cl 0.311 0.039 0.380
Cl 0.471 0.736 0.231
Cl 0.668 0.180 0.325
Cl 0.309 0.822 0.632
Cl 0.074 0.937 0.828
Cl 0.099 0.155 0.594
Cl 0.679 0.978 0.597
Cl 0.487 0.511 0.475
Cl 0.903 0.637 0.605
Cl 0.956 0.406 0.859
Cl 0.294 0.653 0.885
Cl 0.519 0.298 0.733
Cl 0.683 0.685 0.822
Cl 0.275 0.327 0.148
Cl 0.086 0.363 0.356
Cl 0.041 0.702 0.078
Cl 0.594 0.469 0.026
Cs has 6 to 8 Cl at 3.26–3.89 Å; Na has 5 or 6 Cl at 2.63–3.10 Å; Li has 4 Cl at 2.30–2.41 Å; Ga has 3 Cl at 2.35–2.50 Å; Cu has 3 Cl at 2.24–2.32 Å; Ag has 3 Cl at 2.61–2.66 Å; Ga–Ag contacts of 2.45 Å.
Volume 29.14 Å³/atom. Energy 0.0 meV/atom.

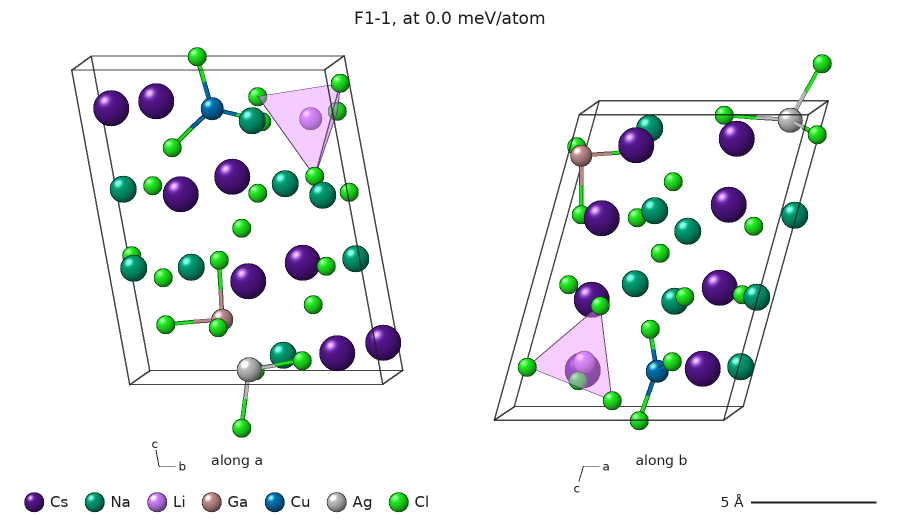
F1-1, at 0.0 meV/atom, seen along a (left) and along b (right), with its conventional cell outlined. Polyhedra are drawn round Li, and the bonds of Cs and Na are left out.

The special quasirandom structure of F1, relaxed:
P1; a 9.351, b 10.161, c 13.441, α 79.8, β 72.1, γ 89.6
Cs 0.807 0.288 0.345
Cs 0.241 0.680 0.593
Cs 0.222 0.893 0.879
Cs 0.731 0.006 0.110
Cs 0.738 0.773 0.862
Cs 0.285 0.206 0.097
Cs 0.270 0.472 0.335
Cs 0.765 0.512 0.622
Na 0.390 0.265 0.621
Na 0.625 0.924 0.587
Na 0.018 0.883 0.360
Na 0.395 0.035 0.385
Na 0.641 0.703 0.339
Na 0.019 0.094 0.599
Na 0.698 0.434 0.085
Na 0.040 0.320 0.829
Li 0.404 0.516 0.867
Ga 0.670 0.204 0.817
Cu 0.073 0.501 0.004
Ag 0.014 0.679 0.153
Cl 0.510 0.010 0.945
Cl 0.069 0.928 0.139
Cl 0.121 0.136 0.375
Cl 0.699 0.945 0.378
Cl 0.528 0.250 0.235
Cl 0.359 0.804 0.326
Cl 0.694 0.167 0.611
Cl 0.934 0.066 0.833
Cl 0.911 0.838 0.589
Cl 0.322 0.016 0.598
Cl 0.522 0.479 0.475
Cl 0.101 0.356 0.612
Cl 0.037 0.592 0.849
Cl 0.609 0.453 0.922
Cl 0.483 0.707 0.736
Cl 0.334 0.320 0.819
Cl 0.748 0.663 0.133
Cl 0.931 0.612 0.359
Cl 0.946 0.298 0.061
Cl 0.257 0.570 0.055
Cs has 7 or 8 Cl at 3.31–3.83 Å; Na has 4 to 6 Cl at 2.55–3.20 Å; Li has 4 Cl at 2.30–2.63 Å; Ga has 3 Cl at 2.52–2.87 Å; Cu has 3 Cl at 2.21–2.27 Å; Ag has 4 Cl at 2.55–2.60 Å.
Volume 29.87 Å³/atom. Energy +21.4 meV/atom.

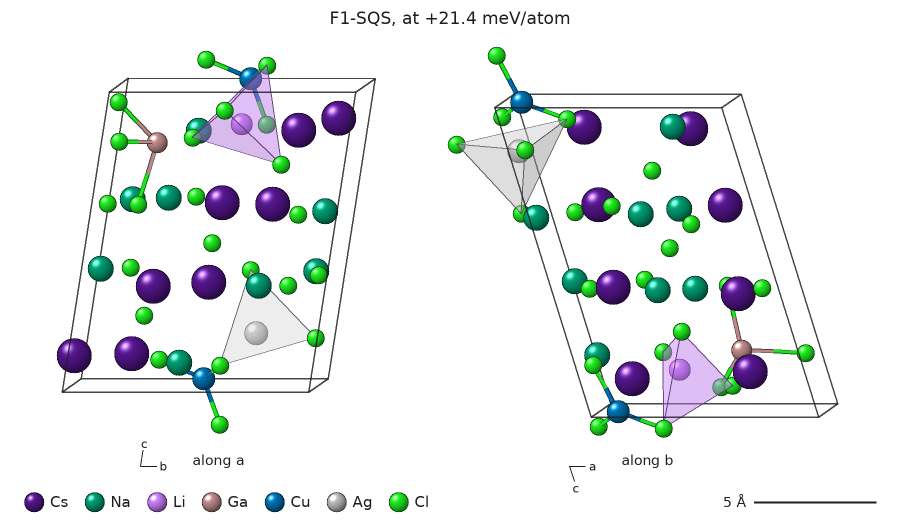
F1-SQS, at +21.4 meV/atom, seen along a (left) and along b (right), with its conventional cell outlined. Polyhedra are drawn round Li and Ag, and the bonds of Cs and Na are left out.

## Framework F2

Framework F2 was taken from state S4. In its cell of 40 atoms, Li, Na, Cu, Ga and Ag share sites, which gives 11880 arrangements. With the shared sites taken as alike it has space group P1, and 1 symmetry operations map the cell on itself. 879 distinct ones were relaxed. A lattice cluster expansion proposed most of them, by importance sampling, but every energy is the potential's own. In 279 the atoms left the framework as they relaxed.

At 900 K, kT = 0.07756 eV. For F2, the 10 largest terms g exp(−ΔE/kT), with ΔE in eV for the cell of 40 atoms above its lowest ordering, and g the number of arrangements that an ordering stands for:
1 × exp(−0.0000/0.07756) = 1
1 × exp(−0.0183/0.07756) = 0.79
1 × exp(−0.0234/0.07756) = 0.7392
1 × exp(−0.0480/0.07756) = 0.5388
1 × exp(−0.0497/0.07756) = 0.527
1 × exp(−0.0578/0.07756) = 0.4749
1 × exp(−0.0734/0.07756) = 0.3883
1.323 × exp(−0.1025/0.07756) = 0.353
1 × exp(−0.0822/0.07756) = 0.3467
1 × exp(−0.0830/0.07756) = 0.3431
The other 869 orderings add 10.83.
Z = 16.33, so F = −kT ln Z = -0.2166 eV for the cell, or -5.42 meV/atom. The mean ΔE is 0.1446 eV, so S = ln Z + ⟨ΔE⟩/kT = 2.793 + 1.864 = 4.657 k for the cell, against ln 11880 = 9.383 k for a random arrangement.

The lowest ordering of F2:
P1; a 9.218, b 10.173, c 13.195, α 100.9, β 105.7, γ 91.1
Cs 0.283 0.610 0.022
Cs 0.785 0.686 0.749
Cs 0.292 0.332 0.252
Cs 0.794 0.473 0.023
Cs 0.214 0.066 0.504
Cs 0.718 0.180 0.239
Cs 0.252 0.854 0.778
Cs 0.742 0.886 0.471
Na 0.394 0.428 0.747
Na 0.998 0.038 0.991
Na 0.311 0.930 0.216
Na 0.623 0.317 0.535
Na 0.009 0.466 0.523
Na 0.407 0.641 0.499
Na 0.632 0.093 0.774
Na 0.000 0.264 0.753
Li 0.323 0.212 0.967
Ga 0.022 0.690 0.315
Cu 0.624 0.858 0.015
Ag 0.900 0.835 0.193
Cl 0.111 0.521 0.746
Cl 0.966 0.770 0.010
Cl 0.691 0.344 0.749
Cl 0.530 0.664 0.886
Cl 0.305 0.016 0.036
Cl 0.087 0.302 0.980
Cl 0.976 0.458 0.298
Cl 0.695 0.049 0.974
Cl 0.501 0.369 0.087
Cl 0.286 0.691 0.300
Cl 0.055 0.065 0.230
Cl 0.897 0.218 0.524
Cl 0.606 0.834 0.179
Cl 0.485 0.103 0.384
Cl 0.323 0.406 0.532
Cl 0.098 0.728 0.507
Cl 0.914 0.003 0.757
Cl 0.683 0.547 0.479
Cl 0.498 0.877 0.626
Cl 0.322 0.187 0.784
Cs has 6 to 8 Cl at 3.26–3.90 Å; Na has 5 or 6 Cl at 2.63–3.07 Å; Li has 4 Cl at 2.30–2.42 Å; Ga has 3 Cl at 2.35–2.50 Å; Cu has 3 Cl at 2.24–2.33 Å; Ag has 3 Cl at 2.61–2.67 Å; Ga–Ag contacts of 2.45 Å.
Volume 29.16 Å³/atom. Energy 0.0 meV/atom.

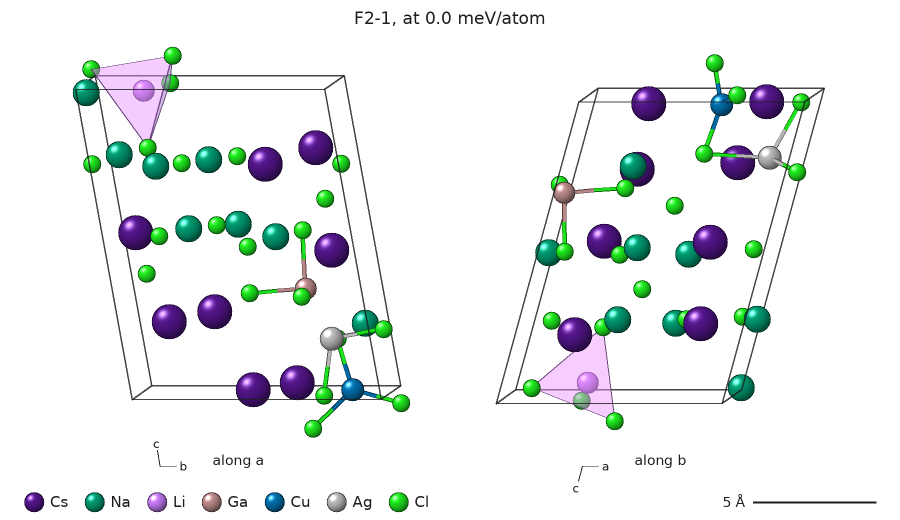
F2-1, at 0.0 meV/atom, seen along a (left) and along b (right), with its conventional cell outlined. Polyhedra are drawn round Li, and the bonds of Cs and Na are left out.

The special quasirandom structure of F2, relaxed:
P1; a 9.276, b 9.643, c 14.032, α 99.3, β 105.1, γ 91.4
Cs 0.231 0.606 0.038
Cs 0.737 0.664 0.758
Cs 0.281 0.349 0.239
Cs 0.749 0.403 0.967
Cs 0.248 0.085 0.505
Cs 0.807 0.259 0.289
Cs 0.260 0.866 0.773
Cs 0.725 0.891 0.475
Na 0.601 0.860 0.021
Na 0.003 0.010 0.982
Na 0.373 0.194 0.968
Na 0.927 0.809 0.197
Na 0.385 0.957 0.239
Na 0.990 0.507 0.560
Na 0.417 0.628 0.504
Na 0.990 0.248 0.755
Li 0.681 0.296 0.541
Ga 0.339 0.459 0.720
Cu 0.665 0.055 0.752
Ag 0.095 0.647 0.369
Cl 0.078 0.535 0.763
Cl 0.883 0.765 0.001
Cl 0.670 0.281 0.707
Cl 0.474 0.619 0.894
Cl 0.310 0.952 0.031
Cl 0.088 0.273 0.973
Cl 0.964 0.533 0.198
Cl 0.620 0.057 0.911
Cl 0.528 0.384 0.115
Cl 0.347 0.733 0.330
Cl 0.097 0.044 0.235
Cl 0.922 0.222 0.545
Cl 0.672 0.903 0.221
Cl 0.519 0.164 0.396
Cl 0.192 0.424 0.456
Cl 0.069 0.775 0.529
Cl 0.913 0.976 0.767
Cl 0.688 0.530 0.509
Cl 0.502 0.876 0.632
Cl 0.295 0.229 0.771
Cs has 7 or 8 Cl at 3.26–4.11 Å (uncounted ones from 4.13); Na has 4 to 6 Cl at 2.60–2.92 Å; Li has 4 Cl at 2.34–2.39 Å; Ga has 3 Cl at 2.50–2.73 Å; Cu has 4 Cl at 2.37–2.41 Å; Ag has 4 Cl at 2.46–2.70 Å.
Volume 29.82 Å³/atom. Energy +25.9 meV/atom.

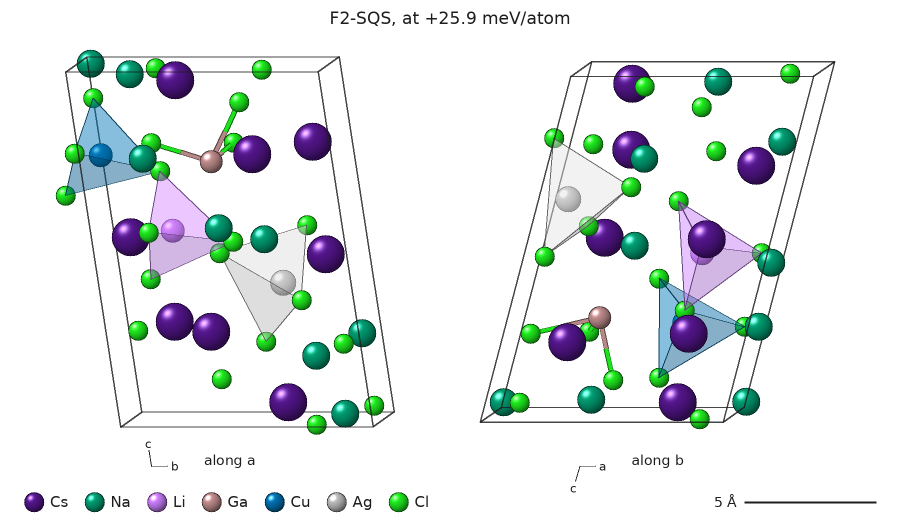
F2-SQS, at +25.9 meV/atom, seen along a (left) and along b (right), with its conventional cell outlined. Polyhedra are drawn round Li, Cu and Ag, and the bonds of Cs and Na are left out.

## Framework F3

Framework F3 was taken from state S27. In its cell of 40 atoms, Li, Na, Cu, Ga and Ag share sites, which gives 11880 arrangements. With the shared sites taken as alike it has space group C2/m, and 8 symmetry operations map the cell on itself. Symmetry leaves 1485 distinct ones, and all were relaxed. In 97 the atoms left the framework as they relaxed.

At 300 K, kT = 0.02585 eV. For F3, the 10 largest terms g exp(−ΔE/kT), with ΔE in eV for the cell of 40 atoms above its lowest ordering, and g the number of arrangements that an ordering stands for:
8 × exp(−0.0000/0.02585) = 8
8 × exp(−0.0153/0.02585) = 4.423
8 × exp(−0.0219/0.02585) = 3.426
8 × exp(−0.0223/0.02585) = 3.379
8 × exp(−0.0225/0.02585) = 3.353
8 × exp(−0.0274/0.02585) = 2.768
8 × exp(−0.0423/0.02585) = 1.559
8 × exp(−0.0457/0.02585) = 1.367
8 × exp(−0.0468/0.02585) = 1.309
8 × exp(−0.0486/0.02585) = 1.223
The other 1475 orderings add 24.1.
Z = 54.9, so F = −kT ln Z = -0.1036 eV for the cell, or -2.59 meV/atom. The mean ΔE is 0.0499 eV, so S = ln Z + ⟨ΔE⟩/kT = 4.006 + 1.932 = 5.937 k for the cell, against ln 11880 = 9.383 k for a random arrangement.

At 900 K, kT = 0.07756 eV. For F3, the 10 largest terms g exp(−ΔE/kT), with ΔE in eV for the cell of 40 atoms above its lowest ordering, and g the number of arrangements that an ordering stands for:
8 × exp(−0.0000/0.07756) = 8
8 × exp(−0.0153/0.07756) = 6.566
8 × exp(−0.0219/0.07756) = 6.03
8 × exp(−0.0223/0.07756) = 6.002
8 × exp(−0.0225/0.07756) = 5.987
8 × exp(−0.0274/0.07756) = 5.616
8 × exp(−0.0423/0.07756) = 4.638
8 × exp(−0.0457/0.07756) = 4.439
8 × exp(−0.0468/0.07756) = 4.375
8 × exp(−0.0486/0.07756) = 4.277
The other 1475 orderings add 399.8.
Z = 455.8, so F = −kT ln Z = -0.4748 eV for the cell, or -11.87 meV/atom. The mean ΔE is 0.1359 eV, so S = ln Z + ⟨ΔE⟩/kT = 6.122 + 1.752 = 7.874 k for the cell, against ln 11880 = 9.383 k for a random arrangement.

For F3 against temperature: the mean energy and the free energy of the arrangements (meV/atom above the lowest state, without vibrations), their entropy and heat capacity (k per atom), the lowest ordering's share, and the Warren–Cowley parameters of nearest shared sites (Li-Na, Li-Cu, Li-Ga, Li-Ag, Na-Cu, Na-Ga, Na-Ag, Cu-Ga, Cu-Ag, Ga-Ag), which are negative where unlike neighbours are commoner than by chance. Where the atoms' sizes differ much, that shell can miss the longer bonds, and since the parameters are normalised by the overall composition they can then pass their usual bounds. An ordering's symmetry copies count as arrangements here. A random arrangement's entropy is 0.235 k per atom.
100 K: E +4.1, F +3.4, S 0.082, C 0.046, lowest 68%, α 0.02 -1.25 0.41 0.54 0.54 0.20 0.15 -1.13 -0.56 -1.18
200 K: E +4.6, F +2.5, S 0.121, C 0.067, lowest 30%, α 0.08 -1.11 -0.10 0.15 0.32 0.19 0.14 -0.85 -0.03 -0.92
300 K: E +5.2, F +1.3, S 0.148, C 0.063, lowest 15%, α 0.02 -0.86 -0.13 0.08 0.19 0.12 0.14 -0.59 0.05 -0.67
450 K: E +5.9, F -0.7, S 0.170, C 0.046, lowest 6.5%, α -0.06 -0.61 -0.07 0.08 0.09 0.04 0.12 -0.35 0.06 -0.42
600 K: E +6.4, F -3.0, S 0.182, C 0.038, lowest 3.7%, α -0.10 -0.48 -0.04 0.08 0.04 0.00 0.11 -0.24 0.07 -0.28
750 K: E +6.9, F -5.4, S 0.191, C 0.035, lowest 2.4%, α -0.12 -0.40 -0.03 0.07 0.01 -0.02 0.10 -0.18 0.07 -0.20
900 K: E +7.3, F -8.0, S 0.197, C 0.034, lowest 1.8%, α -0.12 -0.36 -0.03 0.07 -0.01 -0.04 0.09 -0.15 0.07 -0.14; 1.0% has left the framework
1050 K: E +7.7, F -10.5, S 0.202, C 0.033, lowest 1.3%, α -0.13 -0.33 -0.04 0.06 -0.01 -0.04 0.08 -0.13 0.08 -0.10; 1.4% has left the framework
1200 K: E +8.2, F -13.2, S 0.206, C 0.031, lowest 1.1%, α -0.14 -0.30 -0.04 0.06 -0.02 -0.05 0.07 -0.12 0.08 -0.07; 1.7% has left the framework
1500 K: E +8.9, F -18.6, S 0.213, C 0.028, lowest 0.8%, α -0.14 -0.27 -0.05 0.04 -0.03 -0.06 0.07 -0.10 0.07 -0.03; 2.4% has left the framework
1800 K: E +9.6, F -24.2, S 0.218, C 0.024, lowest 0.6%, α -0.14 -0.25 -0.05 0.04 -0.04 -0.06 0.06 -0.09 0.07 -0.01; 2.9% has left the framework

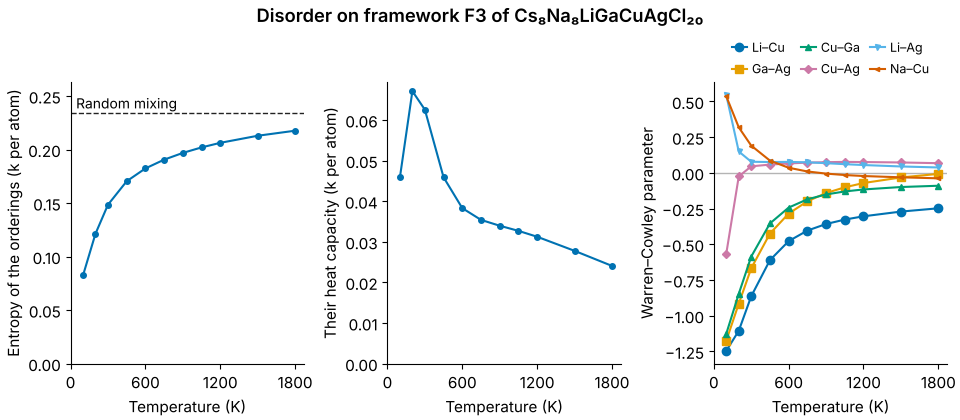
The orderings of framework F3 in equilibrium, without vibrations. Their entropy is 0.148 k per atom at 300 K and 0.197 at 900 K, against 0.235 for random mixing. A negative Warren–Cowley parameter means that unlike neighbours are commoner than by chance (the 6 largest of 10 pairs are shown).

The lowest ordering of F3:
P1; a 9.349, b 9.884, c 13.270, α 82.1, β 72.2, γ 89.9
Cs 0.272 0.205 0.585
Cs 0.779 0.263 0.845
Cs 0.253 0.443 0.826
Cs 0.752 0.495 0.105
Cs 0.221 0.675 0.086
Cs 0.721 0.726 0.357
Cs 0.230 0.930 0.343
Cs 0.761 0.007 0.585
Na 0.999 0.853 0.841
Na 0.366 0.263 0.111
Na 0.997 0.082 0.088
Na 0.637 0.672 0.815
Na 0.620 0.915 0.067
Na 0.000 0.603 0.597
Na 0.386 0.021 0.856
Na 0.631 0.153 0.322
Li 0.319 0.790 0.614
Ga 0.999 0.334 0.350
Cu 0.694 0.404 0.579
Ag 0.323 0.521 0.368
Cl 0.529 0.241 0.710
Cl 0.941 0.323 0.579
Cl 0.081 0.879 0.616
Cl 0.319 0.014 0.069
Cl 0.700 0.627 0.615
Cl 0.500 0.472 0.967
Cl 0.918 0.586 0.826
Cl 0.105 0.113 0.859
Cl 0.360 0.282 0.313
Cl 0.681 0.923 0.856
Cl 0.480 0.706 0.215
Cl 0.899 0.820 0.069
Cl 0.087 0.349 0.101
Cl 0.308 0.571 0.557
Cl 0.681 0.156 0.113
Cl 0.483 0.951 0.480
Cl 0.902 0.043 0.313
Cl 0.059 0.617 0.363
Cl 0.333 0.785 0.793
Cl 0.688 0.374 0.405
Cs has 7 Cl at 3.33–3.85 Å; Na has 5 or 6 Cl at 2.64–3.14 Å; Li has 4 Cl at 2.38–2.41 Å; Ga has 6 Cl at 2.81–3.31 Å; Cu has 4 Cl at 2.32–2.44 Å; Ag has 4 Cl at 2.56–2.65 Å.
Volume 28.89 Å³/atom. Energy +3.9 meV/atom.

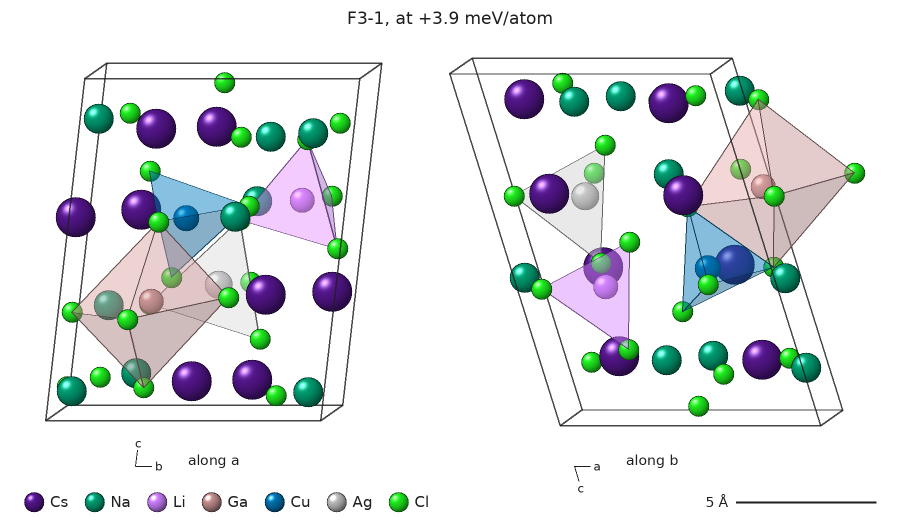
F3-1, at +3.9 meV/atom, seen along a (left) and along b (right), with its conventional cell outlined. Polyhedra are drawn round Li, Ga, Cu and Ag, and the bonds of Cs and Na are left out.

The special quasirandom structure of F3, relaxed:
P1; a 9.304, b 9.897, c 13.260, α 84.1, β 73.2, γ 89.6
Cs 0.224 0.173 0.601
Cs 0.749 0.248 0.851
Cs 0.229 0.432 0.839
Cs 0.762 0.499 0.084
Cs 0.250 0.681 0.086
Cs 0.779 0.767 0.334
Cs 0.241 0.928 0.337
Cs 0.763 0.005 0.600
Na 0.002 0.839 0.842
Na 0.618 0.421 0.565
Na 0.994 0.091 0.091
Na 0.378 0.519 0.359
Na 0.636 0.684 0.810
Na 0.376 0.766 0.610
Na 0.000 0.590 0.588
Na 0.644 0.171 0.320
Li 0.020 0.333 0.373
Ga 0.359 0.269 0.117
Cu 0.678 0.896 0.068
Ag 0.349 0.027 0.867
Cl 0.493 0.212 0.721
Cl 0.903 0.328 0.565
Cl 0.089 0.854 0.611
Cl 0.287 0.023 0.070
Cl 0.683 0.670 0.604
Cl 0.504 0.483 0.946
Cl 0.912 0.575 0.813
Cl 0.071 0.111 0.866
Cl 0.279 0.268 0.344
Cl 0.688 0.908 0.888
Cl 0.520 0.737 0.200
Cl 0.927 0.813 0.066
Cl 0.090 0.358 0.107
Cl 0.315 0.517 0.571
Cl 0.691 0.121 0.119
Cl 0.503 0.973 0.466
Cl 0.922 0.102 0.332
Cl 0.092 0.597 0.359
Cl 0.325 0.784 0.817
Cl 0.662 0.428 0.355
Cs has 7 Cl at 3.32–3.77 Å; Na has 4 to 6 Cl at 2.59–3.09 Å; Li has 4 Cl at 2.42–2.67 Å; Ga has 4 Cl at 2.69–2.95 Å; Cu has 4 Cl at 2.36–2.45 Å; Ag has 4 Cl at 2.58–2.72 Å.
Volume 29.05 Å³/atom. Energy +18.2 meV/atom.

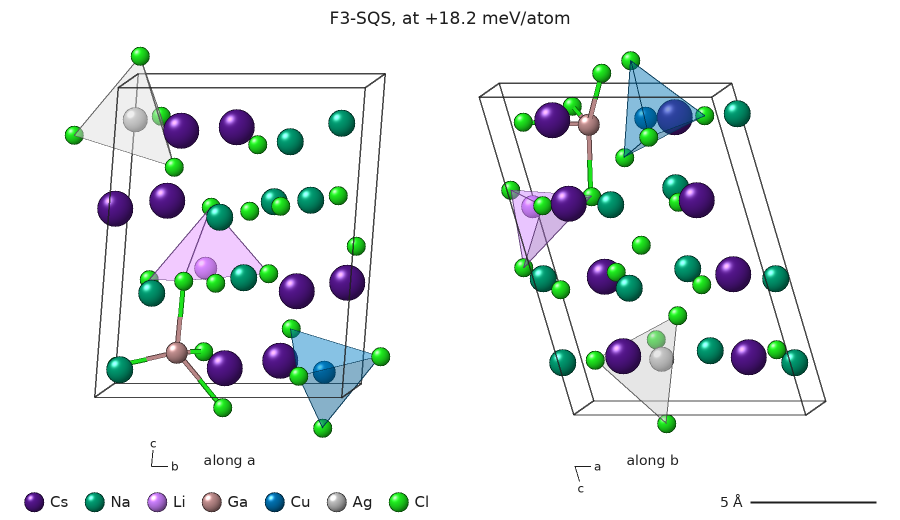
F3-SQS, at +18.2 meV/atom, seen along a (left) and along b (right), with its conventional cell outlined. Polyhedra are drawn round Li, Cu and Ag, and the bonds of Cs and Na are left out.

## Framework F4

Framework F4 was taken from state S3668. In its cell of 40 atoms, Li, Cu, Ga and Ag share sites, which gives 24 arrangements. With the shared sites taken as alike it has space group P1, and 1 symmetry operations map the cell on itself. Symmetry leaves 24 distinct ones, and all were relaxed. In 7 the atoms left the framework as they relaxed.

At 300 K, kT = 0.02585 eV. For F4, the 10 largest terms g exp(−ΔE/kT), with ΔE in eV for the cell of 40 atoms above its lowest ordering, and g the number of arrangements that an ordering stands for:
1 × exp(−0.0000/0.02585) = 1
1 × exp(−0.0147/0.02585) = 0.5659
1 × exp(−0.0772/0.02585) = 0.05056
1 × exp(−0.0774/0.02585) = 0.05009
1 × exp(−0.1158/0.02585) = 0.01132
1 × exp(−0.1160/0.02585) = 0.01125
1 × exp(−0.1486/0.02585) = 0.003184
1 × exp(−0.1560/0.02585) = 0.002399
1 × exp(−0.1880/0.02585) = 0.0006957
1 × exp(−0.1922/0.02585) = 0.0005914
The other 14 orderings add 0.0001706.
Z = 1.696, so F = −kT ln Z = -0.0137 eV for the cell, or -0.34 meV/atom. The mean ΔE is 0.0117 eV, so S = ln Z + ⟨ΔE⟩/kT = 0.528 + 0.453 = 0.981 k for the cell, against ln 24 = 3.178 k for a random arrangement.
